# The electronic structure of LiLaYGe3Se9Cl, state by state (part 1 of 2)

The nominal charges in LiLaYGe3Se9Cl are Li +1, La +3, Y +3, Ge +4, Se -2 and Cl -1. A search with a learned interatomic potential found its low states, of which a few were chosen to stand for the rest. The states were relaxed in DFT (VASP 6.6.1, r²SCAN+rVV10, PAW, a cutoff of 600 eV, no spin-orbit coupling and no U), keeping their symmetry. They were picked by the potential's energies, as the lowest states of the close polymorphs and of some unlike ones, with samples of the orderings, so some low states are left out. The relaxations used a coarser k-mesh than the final energies and bands. A structure is given by its space group, its conventional cell in Å and degrees, and one atom of each site, with its Wyckoff position and fractional coordinates. Wave vectors and meshes refer to the primitive cell that was calculated, which isn't always the one printed. An atom's neighbours are those within 1.2 times the distance of its nearest, with each distance scaled by the two atoms' covalent radii, and any within the sum of those radii.

F1-1, one ordering of polymorph F1, has 64 atoms in the cell that was calculated.
Its relaxation, from the learned potential's structure, with the volume in Å³/atom, the pressure in GPa, the largest force in eV/Å and the energy in meV/atom above the last step's:
30.704 +0.95 0.154 +2.25
31.280 +0.59 0.156 +1.43
31.374 +0.08 0.070 +0.06
31.433 +0.01 0.029 0.00
Relaxed:
P1; a 12.171, b 12.301, c 15.353, α 90.0, β 90.0, γ 61.1
Li 0.021 0.043 0.327
Li 0.752 0.140 0.422
Li 0.409 0.261 0.424
Li 0.020 0.043 0.518
La 0.335 0.357 0.661
La 0.975 0.793 0.424
La 0.335 0.357 0.187
La 0.335 0.353 0.924
Y 0.654 0.691 0.676
Y 0.658 0.669 0.424
Y 0.654 0.691 0.173
Y 0.655 0.692 0.924
Ge 0.016 0.518 0.547
Ge 0.016 0.518 0.302
Ge 0.486 0.998 0.551
Ge 0.486 0.998 0.298
Ge 0.538 0.473 0.799
Ge 0.547 0.469 0.549
Ge 0.014 0.523 0.050
Ge 0.014 0.524 0.799
Ge 0.484 0.999 0.050
Ge 0.484 0.999 0.799
Ge 0.547 0.469 0.300
Ge 0.538 0.473 0.050
Se 0.623 0.969 0.173
Se 0.011 0.398 0.424
Se 0.409 0.588 0.924
Se 0.412 0.587 0.672
Se 0.044 0.387 0.176
Se 0.621 0.978 0.424
Se 0.824 0.708 0.301
Se 0.824 0.709 0.548
Se 0.171 0.576 0.543
Se 0.183 0.560 0.796
Se 0.564 0.274 0.303
Se 0.564 0.274 0.545
Se 0.731 0.481 0.291
Se 0.731 0.481 0.558
Se 0.461 0.822 0.548
Se 0.455 0.824 0.800
Se 0.300 0.180 0.306
Se 0.300 0.180 0.542
Se 0.623 0.969 0.676
Se 0.041 0.389 0.924
Se 0.439 0.601 0.424
Se 0.412 0.587 0.177
Se 0.044 0.387 0.672
Se 0.619 0.972 0.924
Se 0.826 0.712 0.798
Se 0.826 0.712 0.050
Se 0.183 0.560 0.053
Se 0.171 0.576 0.306
Se 0.551 0.279 0.795
Se 0.551 0.279 0.053
Se 0.721 0.490 0.801
Se 0.721 0.490 0.048
Se 0.455 0.824 0.049
Se 0.461 0.822 0.300
Se 0.298 0.185 0.794
Se 0.298 0.184 0.054
Cl 0.908 0.199 0.423
Cl 0.151 0.881 0.423
Cl 0.874 0.980 0.548
Cl 0.874 0.979 0.299
Li has 3 or 5 Se/Cl at 2.27–3.17 Å (uncounted ones from 3.09); La has 7 or 8 Se/Cl at 2.77–3.41 Å; Y has 7 Se at 2.88–3.26 Å; Ge has 4 Se at 2.29–2.48 Å.
By those neighbours, the Li polyhedra share edges with one another and form isolated groups; the La polyhedra share corners and faces with one another and form chains; the Y polyhedra share faces with one another and form chains; the Ge polyhedra share corners with one another and form chains. All the bonds between cations and anions together form a three-dimensional network.

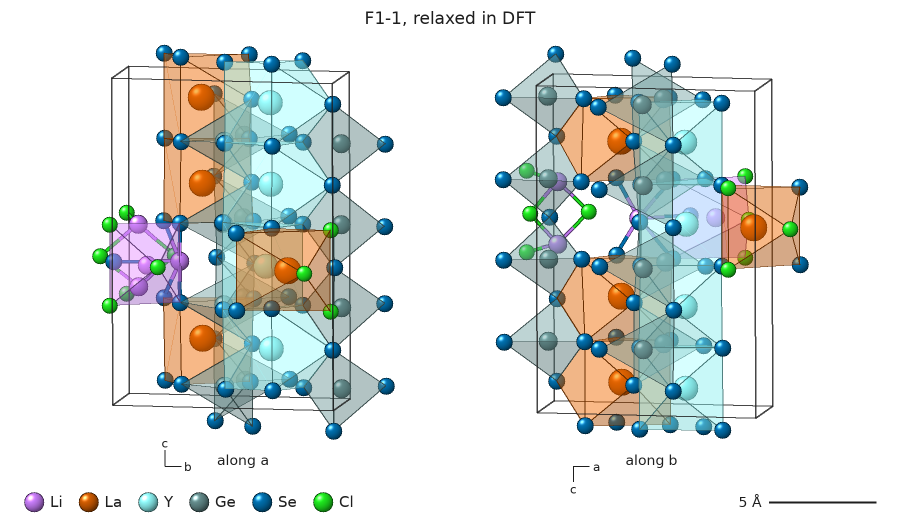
F1-1, relaxed in DFT, seen along a (left) and along b (right), with its conventional cell outlined. Polyhedra are drawn round Li, La, Y and Ge where four to nine neighbours enclose it.

Volume 31.43 Å³/atom. Energy 0.0 meV/atom above DFT's lowest, where the learned potential had 0.0 above its own lowest of these.
On the final k-mesh, 2×2×2, the largest force is 0.048 eV/Å.
The gap is 0.72 eV, and the smallest direct one 0.73 eV.
The valence top lies at k = (0.000, 0.500, 0.000) in the calculated cell's axes, and is 92% Se p and 3% La f. Its inverse masses along x, y and z are 0.14, 0.04 and 2.79 per electron mass.
The conduction bottom lies at k = (0.000, 0.000, 0.000) in the calculated cell's axes, and is 39% Se p, 30% Ge s, 12% Se s, 10% Ge p and 4% Se d. Its inverse masses along x, y and z are 1.75, 2.83 and 7.41 per electron mass.
The relaxation and the bands in r²SCAN+rVV10 took 10063 s on 60 CPU cores (Intel(R) Xeon(R) Processor).
In our DFT code, on that code's own k-mesh, r²SCAN without rVV10 gives a gap of 0.76 eV and the hybrid with 17.7% exact exchange 1.70 eV. That share is 1/ε∞, with ε∞ = 5.64 from r²SCAN's linear response for this state. Adding the shift gives 1.67 eV.
The bands nearest the valence top, in eV from it:
Γ: -0.75 -0.67 -0.61 -0.37 -0.33 -0.26 -0.16 -0.01 0.72 1.36 1.41 1.56 1.83 2.06 2.08 2.23
X: -0.68 -0.64 -0.54 -0.49 -0.41 -0.40 -0.30 -0.28 1.54 1.56 1.63 1.73 1.87 1.91 1.92 2.09
Y: -0.71 -0.69 -0.69 -0.48 -0.33 -0.30 -0.20 0.00 1.11 1.24 1.39 1.81 1.95 2.04 2.24 2.27
Z: -0.69 -0.69 -0.66 -0.56 -0.37 -0.30 -0.14 -0.01 1.11 1.25 1.35 1.91 1.95 2.11 2.13 2.18
R: -0.60 -0.60 -0.53 -0.44 -0.38 -0.37 -0.31 -0.26 1.54 1.61 1.69 1.73 1.77 1.81 2.15 2.15
T: -0.70 -0.68 -0.63 -0.38 -0.36 -0.28 -0.17 -0.02 0.90 1.12 1.42 1.59 2.05 2.16 2.33 2.34
U: -0.68 -0.64 -0.61 -0.55 -0.37 -0.35 -0.28 -0.19 1.67 1.73 1.77 1.88 1.88 1.89 1.97 2.03
V: -0.63 -0.61 -0.56 -0.53 -0.39 -0.38 -0.30 -0.22 1.75 1.77 1.78 1.84 1.84 1.85 1.94 1.95
0.2 of the way from Γ to X: -0.72 -0.67 -0.61 -0.39 -0.33 -0.27 -0.18 -0.03 0.77 1.38 1.43 1.60 1.83 2.04 2.06 2.22
0.4 of the way from Γ to X: -0.69 -0.66 -0.61 -0.43 -0.35 -0.29 -0.21 -0.10 0.90 1.43 1.50 1.69 1.85 1.97 2.03 2.19
0.6 of the way from Γ to X: -0.66 -0.63 -0.60 -0.51 -0.37 -0.32 -0.25 -0.18 1.10 1.48 1.62 1.83 1.86 1.88 1.98 2.11
0.8 of the way from Γ to X: -0.66 -0.59 -0.57 -0.55 -0.39 -0.36 -0.29 -0.25 1.33 1.54 1.73 1.80 1.83 1.89 1.96 2.02
0.2 of the way from Y to Γ: -0.72 -0.70 -0.70 -0.48 -0.34 -0.29 -0.19 0.00 1.06 1.27 1.42 1.78 1.97 2.04 2.13 2.27
0.4 of the way from Y to Γ: -0.72 -0.71 -0.70 -0.46 -0.35 -0.28 -0.19 0.00 0.96 1.30 1.47 1.68 1.97 2.01 2.07 2.25
0.6 of the way from Y to Γ: -0.74 -0.72 -0.68 -0.42 -0.36 -0.27 -0.18 -0.01 0.85 1.33 1.51 1.55 1.89 2.05 2.07 2.24
0.8 of the way from Y to Γ: -0.75 -0.69 -0.62 -0.37 -0.36 -0.26 -0.17 -0.01 0.76 1.35 1.45 1.55 1.85 2.07 2.07 2.23
0.2 of the way from Γ to Z: -0.74 -0.69 -0.61 -0.37 -0.37 -0.26 -0.16 -0.01 0.76 1.35 1.45 1.55 1.85 2.05 2.09 2.22
0.4 of the way from Γ to Z: -0.72 -0.71 -0.63 -0.47 -0.37 -0.28 -0.15 -0.01 0.85 1.32 1.51 1.56 1.89 2.03 2.12 2.20
0.6 of the way from Γ to Z: -0.70 -0.69 -0.65 -0.55 -0.37 -0.29 -0.14 -0.01 0.97 1.29 1.45 1.72 1.94 2.01 2.14 2.18
0.8 of the way from Γ to Z: -0.69 -0.67 -0.67 -0.57 -0.37 -0.30 -0.14 -0.01 1.06 1.26 1.38 1.86 1.95 2.06 2.12 2.18
0.2 of the way from R to Γ: -0.65 -0.55 -0.53 -0.47 -0.41 -0.34 -0.29 -0.23 1.40 1.54 1.59 1.81 1.88 1.92 2.02 2.25
0.4 of the way from R to Γ: -0.69 -0.58 -0.55 -0.47 -0.39 -0.31 -0.26 -0.16 1.16 1.45 1.52 1.84 1.89 2.04 2.09 2.15
0.6 of the way from R to Γ: -0.71 -0.64 -0.62 -0.42 -0.36 -0.29 -0.21 -0.09 0.94 1.39 1.46 1.70 1.97 1.99 2.09 2.21
0.8 of the way from R to Γ: -0.71 -0.68 -0.62 -0.38 -0.34 -0.27 -0.18 -0.03 0.78 1.36 1.43 1.60 1.87 2.04 2.08 2.23
0.2 of the way from Γ to T: -0.74 -0.68 -0.62 -0.37 -0.33 -0.26 -0.17 -0.01 0.74 1.34 1.41 1.57 1.87 2.08 2.08 2.24
0.4 of the way from Γ to T: -0.73 -0.70 -0.64 -0.37 -0.35 -0.27 -0.17 -0.01 0.77 1.28 1.41 1.58 1.98 2.07 2.12 2.25
0.6 of the way from Γ to T: -0.71 -0.70 -0.64 -0.37 -0.36 -0.27 -0.17 -0.01 0.82 1.21 1.41 1.58 2.06 2.12 2.17 2.28
0.8 of the way from Γ to T: -0.70 -0.69 -0.63 -0.38 -0.36 -0.28 -0.17 -0.02 0.87 1.15 1.41 1.59 2.06 2.16 2.31 2.32
0.2 of the way from U to Γ: -0.69 -0.65 -0.61 -0.52 -0.41 -0.33 -0.25 -0.18 1.52 1.63 1.76 1.84 1.89 1.96 2.00 2.09
0.4 of the way from U to Γ: -0.69 -0.65 -0.61 -0.50 -0.44 -0.31 -0.22 -0.14 1.26 1.52 1.67 1.78 1.89 1.98 2.07 2.09
0.6 of the way from U to Γ: -0.70 -0.65 -0.60 -0.49 -0.41 -0.29 -0.20 -0.08 1.01 1.43 1.58 1.64 1.90 1.97 2.06 2.17
0.8 of the way from U to Γ: -0.71 -0.69 -0.61 -0.39 -0.37 -0.27 -0.17 -0.03 0.81 1.37 1.46 1.58 1.85 2.03 2.07 2.21
0.2 of the way from Γ to V: -0.72 -0.69 -0.63 -0.38 -0.36 -0.27 -0.18 -0.03 0.81 1.38 1.46 1.58 1.85 2.04 2.06 2.22
0.4 of the way from Γ to V: -0.71 -0.68 -0.64 -0.44 -0.41 -0.29 -0.21 -0.08 1.00 1.44 1.57 1.64 1.91 1.97 2.04 2.19
0.6 of the way from Γ to V: -0.70 -0.64 -0.58 -0.48 -0.44 -0.30 -0.25 -0.15 1.26 1.54 1.69 1.73 1.91 1.97 2.03 2.15
0.8 of the way from Γ to V: -0.65 -0.62 -0.55 -0.51 -0.44 -0.33 -0.28 -0.20 1.53 1.67 1.76 1.80 1.88 1.93 2.02 2.07
The density of states per eV and atom, smeared by 0.1 eV, against the energy in eV from the valence top. An orbital's share counts only what lies in the atoms' spheres. Energies with no states are left out. Columns: total, Cl p, Ge s, Ge p, Se s, Se p, Y d, La d, La f.
-8.0: 0.14 0.00 0.05 0.00 0.02 0.02 0.00 0.00 0.00
-7.8: 0.19 0.00 0.07 0.00 0.04 0.03 0.00 0.00 0.00
-7.6: 0.32 0.00 0.12 0.00 0.06 0.04 0.00 0.00 0.00
-7.4: 0.27 0.00 0.09 0.00 0.05 0.04 0.00 0.00 0.00
-7.2: 0.29 0.00 0.10 0.00 0.06 0.04 0.00 0.00 0.00
-7.0: 0.10 0.00 0.03 0.00 0.02 0.01 0.00 0.00 0.00
-6.8: 0.01 0.00 0.00 0.00 0.00 0.00 0.00 0.00 0.00
-5.0: 0.02 0.00 0.00 0.00 0.00 0.01 0.00 0.00 0.00
-4.8: 0.16 0.00 0.00 0.02 0.00 0.05 0.00 0.00 0.00
-4.6: 0.48 0.00 0.00 0.07 0.01 0.15 0.00 0.00 0.00
-4.4: 0.62 0.01 0.01 0.08 0.01 0.19 0.01 0.00 0.00
-4.2: 0.54 0.02 0.00 0.06 0.01 0.16 0.00 0.00 0.00
-4.0: 0.61 0.03 0.00 0.06 0.01 0.17 0.00 0.00 0.00
-3.8: 0.69 0.03 0.00 0.07 0.01 0.21 0.00 0.00 0.00
-3.6: 0.83 0.08 0.00 0.07 0.01 0.21 0.00 0.01 0.00
-3.4: 0.84 0.09 0.00 0.07 0.01 0.21 0.00 0.01 0.00
-3.2: 0.73 0.05 0.00 0.07 0.01 0.22 0.00 0.00 0.00
-3.0: 0.85 0.06 0.00 0.08 0.01 0.26 0.00 0.00 0.00
-2.8: 0.80 0.08 0.00 0.06 0.01 0.23 0.00 0.00 0.00
-2.6: 0.62 0.07 0.00 0.03 0.01 0.17 0.01 0.00 0.00
-2.4: 0.55 0.06 0.00 0.01 0.00 0.17 0.01 0.00 0.00
-2.2: 0.67 0.03 0.00 0.01 0.01 0.25 0.01 0.01 0.00
-2.0: 0.81 0.03 0.00 0.02 0.01 0.32 0.02 0.01 0.00
-1.8: 0.87 0.02 0.00 0.01 0.01 0.36 0.02 0.01 0.00
-1.6: 0.94 0.01 0.00 0.01 0.01 0.41 0.02 0.01 0.00
-1.4: 0.94 0.01 0.00 0.02 0.01 0.43 0.03 0.01 0.00
-1.2: 1.04 0.01 0.00 0.01 0.01 0.49 0.03 0.01 0.00
-1.0: 1.10 0.01 0.00 0.01 0.01 0.54 0.03 0.01 0.00
-0.8: 0.91 0.00 0.00 0.01 0.00 0.46 0.02 0.01 0.00
-0.6: 0.52 0.00 0.00 0.01 0.00 0.27 0.01 0.00 0.00
-0.4: 0.38 0.00 0.00 0.00 0.00 0.20 0.00 0.00 0.00
-0.2: 0.26 0.00 0.00 0.00 0.00 0.14 0.00 0.00 0.00
0.0: 0.09 0.00 0.00 0.00 0.00 0.05 0.00 0.00 0.00
0.2: 0.01 0.00 0.00 0.00 0.00 0.00 0.00 0.00 0.00
0.6: 0.01 0.00 0.00 0.00 0.00 0.00 0.00 0.00 0.00
0.8: 0.02 0.00 0.00 0.00 0.00 0.00 0.00 0.00 0.00
1.0: 0.04 0.00 0.01 0.00 0.00 0.01 0.00 0.00 0.00
1.2: 0.08 0.00 0.01 0.01 0.00 0.02 0.00 0.00 0.00
1.4: 0.11 0.00 0.02 0.01 0.00 0.03 0.00 0.00 0.00
1.6: 0.18 0.00 0.03 0.01 0.01 0.05 0.01 0.00 0.00
1.8: 0.32 0.00 0.06 0.01 0.01 0.09 0.01 0.01 0.01
2.0: 0.29 0.00 0.05 0.01 0.01 0.08 0.01 0.01 0.01
2.2: 0.30 0.00 0.05 0.01 0.01 0.08 0.01 0.01 0.01
2.4: 0.27 0.00 0.03 0.01 0.00 0.06 0.02 0.01 0.02
2.6: 0.42 0.00 0.03 0.01 0.01 0.07 0.04 0.02 0.09
2.8: 0.91 0.00 0.02 0.02 0.01 0.06 0.04 0.03 0.53
3.0: 0.91 0.00 0.01 0.02 0.01 0.04 0.04 0.03 0.58
3.2: 1.60 0.00 0.01 0.03 0.01 0.05 0.06 0.03 1.14
3.4: 1.63 0.00 0.01 0.03 0.01 0.07 0.08 0.04 1.11
3.6: 0.80 0.00 0.01 0.04 0.01 0.06 0.09 0.05 0.29
3.8: 0.79 0.00 0.01 0.07 0.01 0.07 0.12 0.07 0.08
4.0: 0.90 0.00 0.01 0.09 0.02 0.08 0.14 0.09 0.06
4.2: 0.81 0.00 0.01 0.08 0.02 0.09 0.14 0.08 0.04
4.4: 0.80 0.00 0.00 0.07 0.02 0.08 0.13 0.09 0.03
4.6: 0.80 0.00 0.00 0.07 0.02 0.09 0.12 0.08 0.02
4.8: 0.88 0.00 0.00 0.07 0.02 0.10 0.15 0.09 0.02
5.0: 0.96 0.00 0.01 0.08 0.02 0.11 0.15 0.12 0.02
5.2: 0.89 0.00 0.00 0.08 0.02 0.11 0.12 0.12 0.01
5.4: 0.84 0.00 0.00 0.09 0.02 0.11 0.11 0.10 0.01
5.6: 0.69 0.00 0.00 0.09 0.01 0.10 0.08 0.06 0.01
5.8: 0.71 0.00 0.00 0.10 0.01 0.10 0.06 0.06 0.01
6.0: 0.67 0.00 0.00 0.10 0.01 0.10 0.04 0.05 0.01
6.2: 0.56 0.00 0.00 0.07 0.01 0.07 0.03 0.04 0.00
6.4: 0.45 0.00 0.00 0.05 0.01 0.05 0.02 0.03 0.00
6.6: 0.42 0.00 0.00 0.04 0.01 0.05 0.02 0.02 0.00
6.8: 0.39 0.00 0.00 0.02 0.01 0.04 0.02 0.02 0.00
7.0: 0.41 0.00 0.00 0.02 0.01 0.04 0.01 0.01 0.00

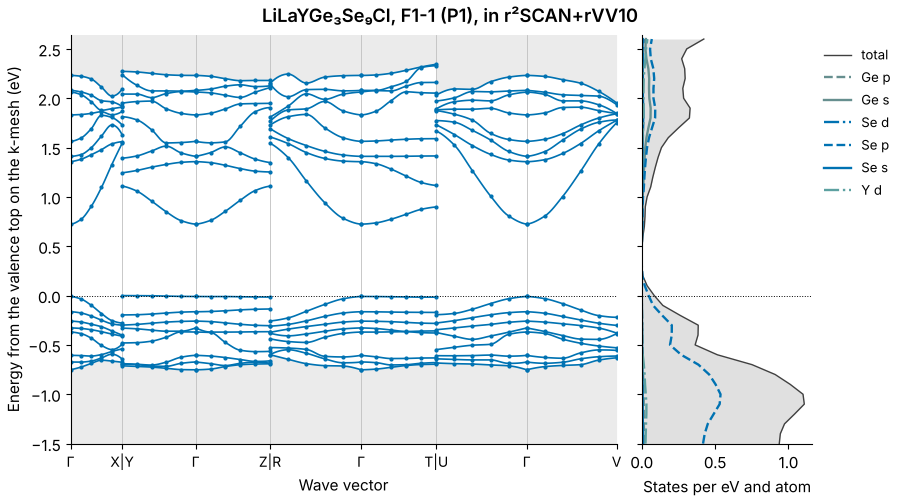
Bands and density of states of F1-1, in its cell of 64 atoms. The gap is 0.72 eV and indirect. The valence top lies at k = (0.00, 0.50, 0.00) in the calculated cell's axes with most weight on Se p, and the conduction bottom at Γ with most on Se p. Dots are calculated levels and lines join them in order of energy; only 16 bands round the valence top were kept, and any others lie in the grey areas.

F1-14, an ordering of polymorph F1, has 64 atoms in the cell that was calculated.
Relaxed:
P1; a 12.117, b 12.242, c 15.402, α 90.0, β 90.0, γ 61.0
Li 0.012 0.049 0.326
Li 0.741 0.136 0.421
Li 0.370 0.311 0.421
Li 0.013 0.051 0.516
La 0.338 0.352 0.664
La 0.984 0.789 0.423
La 0.337 0.347 0.927
La 0.661 0.678 0.924
Y 0.655 0.690 0.673
Y 0.652 0.680 0.424
Y 0.334 0.356 0.185
Y 0.654 0.692 0.175
Ge 0.016 0.515 0.547
Ge 0.019 0.510 0.303
Ge 0.483 0.001 0.550
Ge 0.486 0.002 0.297
Ge 0.544 0.467 0.797
Ge 0.546 0.470 0.547
Ge 0.016 0.524 0.053
Ge 0.015 0.526 0.799
Ge 0.485 0.998 0.051
Ge 0.483 0.997 0.798
Ge 0.543 0.472 0.300
Ge 0.542 0.469 0.054
Se 0.627 0.967 0.173
Se 0.014 0.391 0.426
Se 0.424 0.588 0.925
Se 0.413 0.584 0.672
Se 0.049 0.382 0.176
Se 0.624 0.969 0.424
Se 0.831 0.705 0.302
Se 0.827 0.709 0.546
Se 0.175 0.570 0.543
Se 0.189 0.557 0.800
Se 0.548 0.282 0.302
Se 0.559 0.276 0.542
Se 0.729 0.485 0.295
Se 0.730 0.484 0.552
Se 0.457 0.825 0.549
Se 0.452 0.823 0.794
Se 0.302 0.189 0.303
Se 0.297 0.184 0.539
Se 0.620 0.974 0.675
Se 0.032 0.396 0.925
Se 0.434 0.605 0.424
Se 0.410 0.590 0.177
Se 0.046 0.386 0.674
Se 0.616 0.975 0.924
Se 0.829 0.716 0.791
Se 0.831 0.714 0.056
Se 0.191 0.552 0.058
Se 0.183 0.557 0.308
Se 0.555 0.273 0.799
Se 0.546 0.278 0.060
Se 0.732 0.474 0.790
Se 0.730 0.474 0.059
Se 0.451 0.826 0.053
Se 0.457 0.828 0.299
Se 0.294 0.183 0.797
Se 0.299 0.186 0.061
Cl 0.893 0.204 0.420
Cl 0.150 0.889 0.420
Cl 0.877 0.975 0.547
Cl 0.873 0.975 0.298
Li has 3 to 6 Se/Cl at 2.27–3.25 Å; La has 7 or 8 Se/Cl at 2.77–3.57 Å; Y has 7 or 8 Se at 2.88–3.41 Å; Ge has 4 Se at 2.29–2.48 Å.
By those neighbours, the Li polyhedra share edges with one another and form isolated groups; the La polyhedra share corners and faces with one another and form isolated groups; the Y polyhedra share faces with one another and form isolated groups; the Ge polyhedra share corners with one another and form chains. All the bonds between cations and anions together form a three-dimensional network.
Volume 31.23 Å³/atom. Energy +3.2 meV/atom above DFT's lowest, where the learned potential had +3.3 above its own lowest of these.
On the final k-mesh, 2×2×2, the largest force is 0.045 eV/Å.
The gap is 0.72 eV, and the smallest direct one 0.73 eV.
The valence top lies at k = (0.000, 0.500, 0.000) in the calculated cell's axes, and is 91% Se p. Its inverse masses along x, y and z are 0.21, 0.06 and 2.61 per electron mass.
The conduction bottom lies at k = (0.000, 0.000, 0.000) in the calculated cell's axes, and is 39% Se p, 30% Ge s, 12% Se s, 10% Ge p and 4% Se d. Its inverse masses along x, y and z are 1.91, 2.95 and 7.40 per electron mass.
The relaxation and the bands in r²SCAN+rVV10 took 9147 s on 60 CPU cores (AMD EPYC).
In our DFT code, on that code's own k-mesh, r²SCAN without rVV10 gives a gap of 0.75 eV and the hybrid with 17.7% exact exchange 1.70 eV. That share is 1/ε∞, with ε∞ = 5.64 from r²SCAN's linear response for F1-1, since this one's own ε∞ wasn't calculated. Adding the shift gives 1.67 eV.

F1-27, an ordering of polymorph F1, has 64 atoms in the cell that was calculated.
Relaxed:
P1; a 12.119, b 12.195, c 15.443, α 89.8, β 89.8, γ 61.0
Li 0.019 0.031 0.317
Li 0.750 0.130 0.419
Li 0.377 0.303 0.422
Li 0.027 0.035 0.505
La 0.335 0.358 0.663
La 0.656 0.684 0.674
La 0.337 0.349 0.927
La 0.663 0.679 0.928
Y 0.649 0.681 0.423
Y 0.985 0.785 0.420
Y 0.333 0.361 0.186
Y 0.655 0.695 0.177
Ge 0.015 0.521 0.547
Ge 0.017 0.512 0.305
Ge 0.478 0.004 0.550
Ge 0.483 0.005 0.298
Ge 0.548 0.464 0.800
Ge 0.551 0.465 0.546
Ge 0.015 0.527 0.054
Ge 0.015 0.534 0.800
Ge 0.483 0.000 0.053
Ge 0.479 0.000 0.800
Ge 0.545 0.471 0.300
Ge 0.542 0.470 0.056
Se 0.624 0.970 0.174
Se 0.018 0.391 0.428
Se 0.425 0.588 0.926
Se 0.425 0.586 0.673
Se 0.049 0.385 0.177
Se 0.618 0.972 0.425
Se 0.829 0.707 0.305
Se 0.827 0.714 0.539
Se 0.170 0.582 0.542
Se 0.191 0.562 0.799
Se 0.550 0.280 0.301
Se 0.560 0.273 0.543
Se 0.729 0.486 0.295
Se 0.739 0.472 0.545
Se 0.448 0.829 0.546
Se 0.446 0.828 0.802
Se 0.299 0.193 0.303
Se 0.293 0.189 0.540
Se 0.615 0.977 0.675
Se 0.032 0.401 0.926
Se 0.436 0.602 0.425
Se 0.408 0.588 0.178
Se 0.040 0.396 0.675
Se 0.613 0.980 0.925
Se 0.831 0.724 0.798
Se 0.830 0.719 0.059
Se 0.191 0.556 0.058
Se 0.176 0.566 0.309
Se 0.552 0.273 0.797
Se 0.545 0.279 0.060
Se 0.740 0.463 0.800
Se 0.730 0.476 0.062
Se 0.452 0.826 0.055
Se 0.454 0.829 0.298
Se 0.291 0.188 0.796
Se 0.297 0.189 0.062
Cl 0.909 0.191 0.410
Cl 0.152 0.866 0.411
Cl 0.886 0.964 0.537
Cl 0.875 0.961 0.300
Li has 3 to 6 Se/Cl at 2.27–3.04 Å; La has 8 Se at 3.01–3.57 Å; Y has 7 or 8 Se/Cl at 2.64–3.38 Å; Ge has 4 Se at 2.29–2.48 Å.
By those neighbours, the Li polyhedra share edges with one another and form isolated groups; the La polyhedra share corners and faces with one another and form isolated groups; the Y polyhedra share corners, edges and faces with one another and form isolated groups; the Ge polyhedra share corners with one another and form chains. All the bonds between cations and anions together form a three-dimensional network.
Volume 31.19 Å³/atom. Energy +7.1 meV/atom above DFT's lowest, where the learned potential had +6.8 above its own lowest of these.
On the final k-mesh, 2×2×2, the largest force is 0.040 eV/Å.
The gap is 0.69 eV, and the smallest direct one 0.70 eV.
The valence top lies at k = (0.000, 0.500, 0.000) in the calculated cell's axes, and is 91% Se p. Its inverse masses along x, y and z are 0.22, 0.06 and 2.68 per electron mass.
The conduction bottom lies at k = (0.000, 0.000, 0.000) in the calculated cell's axes, and is 39% Se p, 30% Ge s, 12% Se s, 10% Ge p and 4% Se d. Its inverse masses along x, y and z are 2.05, 3.09 and 7.60 per electron mass.
The relaxation and the bands in r²SCAN+rVV10 took 15123 s on 60 CPU cores (AMD EPYC).
In our DFT code, on that code's own k-mesh, r²SCAN without rVV10 gives a gap of 0.72 eV and the hybrid with 17.7% exact exchange 1.66 eV. That share is 1/ε∞, with ε∞ = 5.64 from r²SCAN's linear response for F1-1, since this one's own ε∞ wasn't calculated. Adding the shift gives 1.63 eV.

F1-4, an ordering of polymorph F1, has 64 atoms in the cell that was calculated.
Its relaxation, from the learned potential's structure, with the volume in Å³/atom, the pressure in GPa, the largest force in eV/Å and the energy in meV/atom above the last step's:
30.676 +0.96 0.156 +2.34
31.272 +0.63 0.160 +1.52
31.451 +0.20 0.129 +0.39
31.398 -0.12 0.115 +0.26
31.399 0.00 0.015 0.00
Relaxed:
P1; a 12.124, b 12.314, c 15.368, α 89.9, β 89.9, γ 61.2
Li 0.024 0.040 0.321
Li 0.754 0.141 0.421
Li 0.413 0.256 0.424
Li 0.026 0.044 0.512
La 0.334 0.357 0.663
La 0.653 0.684 0.677
La 0.979 0.793 0.422
La 0.335 0.356 0.185
Y 0.657 0.671 0.423
Y 0.327 0.351 0.924
Y 0.655 0.691 0.173
Y 0.651 0.687 0.927
Ge 0.016 0.522 0.547
Ge 0.016 0.517 0.302
Ge 0.484 0.999 0.551
Ge 0.486 0.998 0.298
Ge 0.539 0.473 0.803
Ge 0.549 0.466 0.547
Ge 0.014 0.521 0.050
Ge 0.014 0.525 0.802
Ge 0.486 0.999 0.050
Ge 0.485 0.000 0.801
Ge 0.547 0.469 0.300
Ge 0.535 0.476 0.049
Se 0.624 0.971 0.173
Se 0.015 0.398 0.426
Se 0.416 0.603 0.925
Se 0.421 0.589 0.673
Se 0.045 0.386 0.177
Se 0.620 0.980 0.424
Se 0.825 0.708 0.301
Se 0.825 0.712 0.543
Se 0.172 0.579 0.545
Se 0.190 0.552 0.802
Se 0.566 0.274 0.301
Se 0.564 0.273 0.548
Se 0.731 0.482 0.291
Se 0.737 0.471 0.549
Se 0.454 0.826 0.543
Se 0.447 0.831 0.806
Se 0.300 0.180 0.306
Se 0.298 0.181 0.544
Se 0.621 0.972 0.676
Se 0.043 0.387 0.925
Se 0.437 0.599 0.424
Se 0.409 0.586 0.177
Se 0.039 0.394 0.673
Se 0.623 0.968 0.925
Se 0.828 0.713 0.806
Se 0.827 0.710 0.051
Se 0.188 0.552 0.046
Se 0.172 0.574 0.305
Se 0.537 0.286 0.804
Se 0.538 0.286 0.044
Se 0.729 0.475 0.808
Se 0.722 0.487 0.052
Se 0.453 0.827 0.052
Se 0.460 0.822 0.299
Se 0.299 0.188 0.799
Se 0.300 0.186 0.050
Cl 0.914 0.197 0.414
Cl 0.155 0.880 0.418
Cl 0.878 0.982 0.544
Cl 0.875 0.977 0.296
Li has 3 or 5 Se/Cl at 2.26–3.10 Å (uncounted ones from 3.11); La has 7 or 8 Se/Cl at 2.77–3.53 Å; Y has 7 or 8 Se at 2.87–3.48 Å; Ge has 4 Se at 2.29–2.49 Å.
By those neighbours, the Li polyhedra share edges with one another and form isolated groups; the La polyhedra share corners with one another and form chains; the Y polyhedra share faces with one another and form isolated groups; the Ge polyhedra share corners with one another and form chains. All the bonds between cations and anions together form a three-dimensional network.

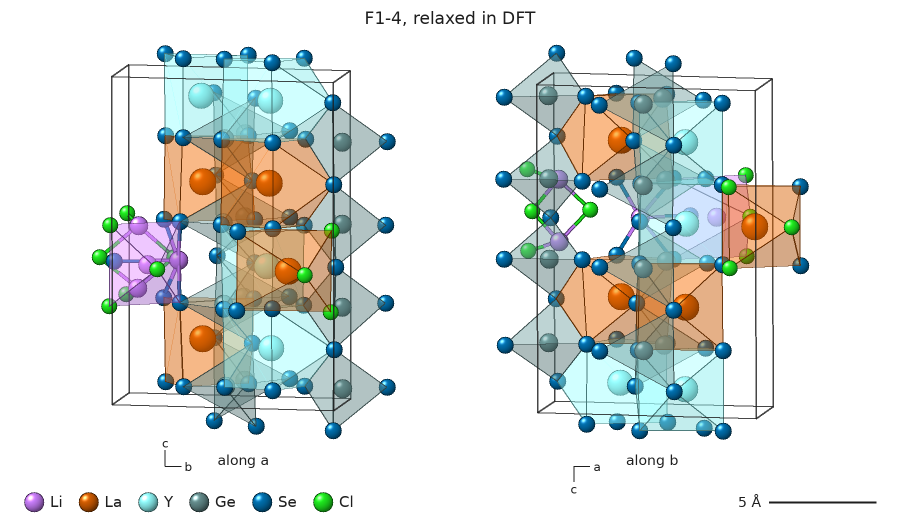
F1-4, relaxed in DFT, seen along a (left) and along b (right), with its conventional cell outlined. Polyhedra are drawn round Li, La, Y and Ge where four to nine neighbours enclose it.

Volume 31.40 Å³/atom. Energy +0.7 meV/atom above DFT's lowest, where the learned potential had +0.7 above its own lowest of these.
On the final k-mesh, 2×2×2, the largest force is 0.042 eV/Å.
The gap is 0.76 eV, and the smallest direct one 0.77 eV.
The valence top lies at k = (0.000, 0.500, 0.000) in the calculated cell's axes, and is 91% Se p. Its inverse masses along x, y and z are 0.21, 0.06 and 2.81 per electron mass.
The conduction bottom lies at k = (0.000, 0.000, 0.000) in the calculated cell's axes, and is 39% Se p, 30% Ge s, 12% Se s, 10% Ge p and 4% Se d. Its inverse masses along x, y and z are 1.73, 2.95 and 7.47 per electron mass.
The relaxation and the bands in r²SCAN+rVV10 took 8850 s on 60 CPU cores (AMD EPYC).
In our DFT code, on that code's own k-mesh, r²SCAN without rVV10 gives a gap of 0.79 eV and the hybrid with 17.7% exact exchange 1.74 eV. That share is 1/ε∞, with ε∞ = 5.64 from r²SCAN's linear response for F1-1, since this one's own ε∞ wasn't calculated. Adding the shift gives 1.71 eV.
The density of states per eV and atom, smeared by 0.1 eV, against the energy in eV from the valence top. An orbital's share counts only what lies in the atoms' spheres. Energies with no states are left out. Columns: total, Cl p, Ge s, Ge p, Se s, Se p, Y d, La d, La f.
-8.0: 0.17 0.00 0.06 0.00 0.03 0.02 0.00 0.00 0.00
-7.8: 0.14 0.00 0.05 0.00 0.03 0.02 0.00 0.00 0.00
-7.6: 0.33 0.00 0.12 0.00 0.06 0.04 0.00 0.00 0.00
-7.4: 0.26 0.00 0.09 0.00 0.05 0.04 0.00 0.00 0.00
-7.2: 0.31 0.00 0.10 0.00 0.06 0.04 0.00 0.00 0.00
-7.0: 0.15 0.00 0.05 0.00 0.03 0.02 0.00 0.00 0.00
-6.8: 0.02 0.00 0.01 0.00 0.00 0.00 0.00 0.00 0.00
-5.0: 0.01 0.00 0.00 0.00 0.00 0.00 0.00 0.00 0.00
-4.8: 0.12 0.00 0.00 0.02 0.00 0.04 0.00 0.00 0.00
-4.6: 0.40 0.00 0.00 0.06 0.00 0.12 0.00 0.00 0.00
-4.4: 0.62 0.01 0.01 0.08 0.01 0.19 0.01 0.00 0.00
-4.2: 0.52 0.01 0.00 0.06 0.01 0.16 0.00 0.00 0.00
-4.0: 0.57 0.03 0.00 0.06 0.01 0.16 0.00 0.00 0.00
-3.8: 0.69 0.03 0.00 0.07 0.01 0.21 0.00 0.00 0.00
-3.6: 0.80 0.07 0.00 0.07 0.01 0.21 0.00 0.01 0.00
-3.4: 0.87 0.09 0.00 0.07 0.01 0.22 0.00 0.01 0.00
-3.2: 0.76 0.06 0.00 0.07 0.01 0.22 0.00 0.00 0.00
-3.0: 0.82 0.06 0.00 0.08 0.01 0.25 0.00 0.00 0.00
-2.8: 0.80 0.08 0.00 0.07 0.01 0.23 0.00 0.00 0.00
-2.6: 0.65 0.08 0.00 0.04 0.01 0.18 0.00 0.00 0.00
-2.4: 0.55 0.06 0.00 0.02 0.00 0.16 0.01 0.00 0.00
-2.2: 0.64 0.04 0.00 0.01 0.01 0.23 0.01 0.01 0.00
-2.0: 0.79 0.03 0.00 0.02 0.01 0.31 0.01 0.01 0.00
-1.8: 0.90 0.02 0.00 0.02 0.01 0.37 0.02 0.01 0.00
-1.6: 0.91 0.01 0.00 0.01 0.01 0.39 0.03 0.01 0.00
-1.4: 0.97 0.01 0.00 0.02 0.01 0.43 0.03 0.01 0.00
-1.2: 0.95 0.01 0.00 0.01 0.01 0.44 0.03 0.01 0.00
-1.0: 1.06 0.01 0.00 0.01 0.01 0.51 0.03 0.01 0.00
-0.8: 0.98 0.00 0.00 0.01 0.00 0.49 0.02 0.01 0.00
-0.6: 0.66 0.00 0.00 0.01 0.00 0.34 0.01 0.00 0.00
-0.4: 0.46 0.00 0.00 0.00 0.00 0.24 0.00 0.00 0.00
-0.2: 0.28 0.00 0.00 0.00 0.00 0.15 0.00 0.00 0.00
0.0: 0.09 0.00 0.00 0.00 0.00 0.05 0.00 0.00 0.00
0.2: 0.01 0.00 0.00 0.00 0.00 0.00 0.00 0.00 0.00
0.8: 0.02 0.00 0.00 0.00 0.00 0.00 0.00 0.00 0.00
1.0: 0.03 0.00 0.00 0.00 0.00 0.01 0.00 0.00 0.00
1.2: 0.07 0.00 0.01 0.01 0.00 0.02 0.00 0.00 0.00
1.4: 0.10 0.00 0.02 0.01 0.00 0.02 0.00 0.00 0.00
1.6: 0.16 0.00 0.03 0.01 0.01 0.04 0.00 0.00 0.00
1.8: 0.29 0.00 0.05 0.01 0.01 0.08 0.01 0.00 0.00
2.0: 0.30 0.00 0.06 0.01 0.01 0.08 0.01 0.01 0.01
2.2: 0.30 0.00 0.05 0.01 0.01 0.09 0.01 0.01 0.01
2.4: 0.27 0.00 0.04 0.01 0.01 0.07 0.02 0.01 0.02
2.6: 0.35 0.00 0.03 0.01 0.01 0.06 0.04 0.02 0.05
2.8: 0.70 0.00 0.02 0.02 0.01 0.07 0.05 0.02 0.33
3.0: 0.97 0.00 0.01 0.02 0.01 0.04 0.04 0.02 0.65
3.2: 1.45 0.00 0.01 0.03 0.01 0.04 0.05 0.03 1.03
3.4: 1.97 0.00 0.01 0.03 0.01 0.07 0.06 0.05 1.43
3.6: 0.72 0.00 0.01 0.03 0.01 0.06 0.07 0.05 0.24
3.8: 0.73 0.00 0.01 0.06 0.01 0.06 0.11 0.06 0.08
4.0: 0.81 0.00 0.01 0.08 0.02 0.07 0.13 0.08 0.05
4.2: 0.72 0.00 0.00 0.07 0.01 0.07 0.12 0.07 0.03

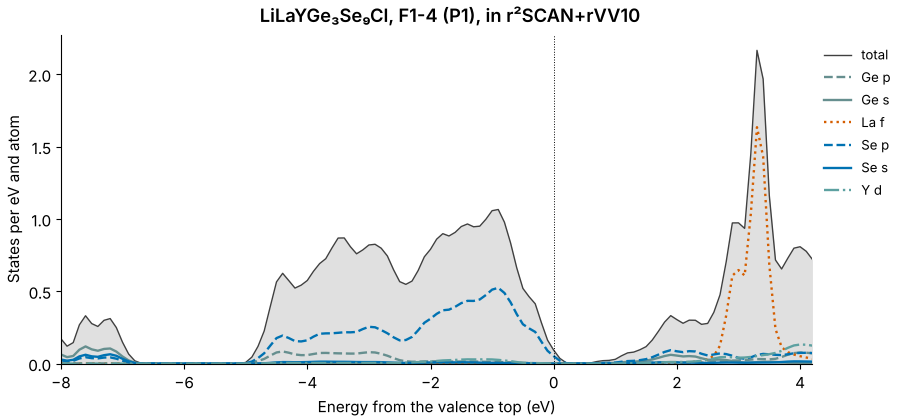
Density of states of F1-4, smeared by 0.1 eV. The gap on the k-mesh is 0.76 eV. The valence top has most weight on Se p, and the conduction bottom on Se p. No bands along a path were calculated for this cell of 64 atoms.

F1-SQS, a special quasirandom structure of polymorph F1, has 64 atoms in the cell that was calculated.
Relaxed:
P1; a 12.111, b 12.269, c 15.390, α 89.8, β 89.8, γ 61.1
Li 0.980 0.949 0.344
Li 0.256 0.864 0.432
Li 0.624 0.697 0.427
Li 0.985 0.956 0.534
La 0.013 0.212 0.429
La 0.663 0.647 0.182
La 0.346 0.317 0.175
La 0.343 0.321 0.922
Y 0.667 0.644 0.666
Y 0.346 0.307 0.673
Y 0.347 0.321 0.426
Y 0.672 0.651 0.921
Ge 0.981 0.492 0.545
Ge 0.983 0.482 0.301
Ge 0.512 0.998 0.551
Ge 0.518 0.998 0.299
Ge 0.464 0.526 0.796
Ge 0.457 0.527 0.550
Ge 0.984 0.473 0.047
Ge 0.985 0.479 0.796
Ge 0.517 0.001 0.048
Ge 0.513 0.001 0.797
Ge 0.452 0.533 0.302
Ge 0.457 0.532 0.047
Se 0.382 0.024 0.173
Se 0.984 0.609 0.420
Se 0.576 0.399 0.923
Se 0.594 0.410 0.671
Se 0.957 0.609 0.173
Se 0.376 0.028 0.424
Se 0.172 0.289 0.306
Se 0.168 0.297 0.547
Se 0.817 0.445 0.541
Se 0.807 0.454 0.796
Se 0.441 0.724 0.305
Se 0.450 0.718 0.550
Se 0.264 0.526 0.303
Se 0.272 0.513 0.554
Se 0.542 0.172 0.550
Se 0.551 0.170 0.793
Se 0.703 0.815 0.307
Se 0.697 0.812 0.547
Se 0.372 0.031 0.676
Se 0.964 0.608 0.923
Se 0.566 0.397 0.424
Se 0.579 0.414 0.175
Se 0.950 0.620 0.672
Se 0.379 0.030 0.924
Se 0.168 0.288 0.792
Se 0.167 0.283 0.051
Se 0.806 0.449 0.043
Se 0.824 0.427 0.304
Se 0.467 0.713 0.798
Se 0.460 0.719 0.041
Se 0.273 0.525 0.788
Se 0.263 0.538 0.050
Se 0.558 0.168 0.048
Se 0.549 0.171 0.305
Se 0.699 0.811 0.793
Se 0.704 0.812 0.046
Cl 0.101 0.799 0.441
Cl 0.847 0.114 0.438
Cl 0.126 0.029 0.555
Cl 0.119 0.022 0.308
Li has 3 to 6 Se/Cl at 2.26–3.01 Å; La has 7 or 8 Se/Cl at 2.77–3.55 Å; Y has 7 or 8 Se at 2.86–3.43 Å; Ge has 4 Se at 2.29–2.48 Å.
By those neighbours, the Li polyhedra share edges with one another and form isolated groups; the La polyhedra share corners and faces with one another and form chains; the Y polyhedra share faces with one another and form isolated groups; the Ge polyhedra share corners with one another and form chains. All the bonds between cations and anions together form a three-dimensional network.
Volume 31.28 Å³/atom. Energy +3.5 meV/atom above DFT's lowest, where the learned potential had +3.6 above its own lowest of these.
On the final k-mesh, 2×2×2, the largest force is 0.040 eV/Å.
The gap is 0.77 eV, and the smallest direct one 0.78 eV.
The valence top lies at k = (0.000, 0.500, 0.000) in the calculated cell's axes, and is 90% Se p. Its inverse masses along x, y and z are 0.27, 0.08 and 2.79 per electron mass.
The conduction bottom lies at k = (0.000, 0.000, 0.000) in the calculated cell's axes, and is 39% Se p, 30% Ge s, 12% Se s, 10% Ge p and 4% Se d. Its inverse masses along x, y and z are 1.84, 2.98 and 7.38 per electron mass.
The relaxation and the bands in r²SCAN+rVV10 took 9860 s on 60 CPU cores (AMD EPYC).
In our DFT code, on that code's own k-mesh, r²SCAN without rVV10 gives a gap of 0.80 eV and the hybrid with 17.7% exact exchange 1.75 eV. That share is 1/ε∞, with ε∞ = 5.64 from r²SCAN's linear response for F1-1. Adding the shift gives 1.72 eV.

F2-1, one ordering of polymorph F2, has 64 atoms in the cell that was calculated.
Its relaxation, from the learned potential's structure, with the volume in Å³/atom, the pressure in GPa, the largest force in eV/Å and the energy in meV/atom above the last step's:
30.524 +0.96 0.151 +2.20
31.133 +0.57 0.157 +1.37
31.173 +0.08 0.050 +0.07
31.173 +0.01 0.025 0.00
Relaxed:
P1; a 12.151, b 12.163, c 15.342, α 89.9, β 89.6, γ 61.6
Li 0.033 0.912 0.716
Li 0.869 0.187 0.650
Li 0.752 0.585 0.565
Li 0.936 0.955 0.535
La 0.641 0.674 0.328
La 0.204 0.027 0.572
La 0.652 0.666 0.801
La 0.652 0.670 0.064
Y 0.315 0.344 0.065
Y 0.315 0.350 0.314
Y 0.328 0.352 0.565
Y 0.315 0.346 0.817
Ge 0.477 0.990 0.189
Ge 0.478 0.992 0.440
Ge 0.008 0.518 0.692
Ge 0.007 0.519 0.940
Ge 0.533 0.464 0.190
Ge 0.539 0.456 0.439
Ge 0.493 0.988 0.686
Ge 0.481 0.989 0.937
Ge 0.005 0.520 0.191
Ge 0.006 0.520 0.439
Ge 0.539 0.454 0.688
Ge 0.534 0.464 0.939
Se 0.034 0.381 0.817
Se 0.613 0.962 0.315
Se 0.418 0.593 0.064
Se 0.415 0.588 0.316
Se 0.610 0.991 0.558
Se 0.033 0.383 0.567
Se 0.287 0.182 0.443
Se 0.289 0.178 0.192
Se 0.413 0.842 0.444
Se 0.439 0.821 0.191
Se 0.739 0.431 0.687
Se 0.732 0.446 0.441
Se 0.526 0.272 0.434
Se 0.518 0.280 0.188
Se 0.186 0.544 0.693
Se 0.184 0.547 0.440
Se 0.824 0.707 0.934
Se 0.827 0.702 0.681
Se 0.035 0.381 0.315
Se 0.621 0.962 0.813
Se 0.409 0.564 0.565
Se 0.422 0.590 0.811
Se 0.613 0.965 0.063
Se 0.030 0.385 0.065
Se 0.291 0.175 0.939
Se 0.300 0.177 0.687
Se 0.444 0.818 0.935
Se 0.437 0.831 0.680
Se 0.726 0.457 0.194
Se 0.730 0.453 0.936
Se 0.519 0.281 0.940
Se 0.522 0.272 0.695
Se 0.183 0.546 0.189
Se 0.185 0.545 0.941
Se 0.824 0.705 0.448
Se 0.821 0.707 0.195
Cl 0.833 0.015 0.666
Cl 0.143 0.833 0.583
Cl 0.966 0.129 0.500
Cl 0.065 0.088 0.728
Li has 3 to 5 Se/Cl at 2.27–3.13 Å; La has 7 or 8 Se/Cl at 2.79–3.44 Å; Y has 7 or 8 Se at 2.88–3.41 Å; Ge has 4 Se at 2.28–2.50 Å.
By those neighbours, the Li polyhedra share corners and edges with one another and form isolated groups; the La polyhedra share corners and faces with one another and form chains; the Y polyhedra share faces with one another and form chains; the Ge polyhedra share corners with one another and form chains. All the bonds between cations and anions together form a three-dimensional network.

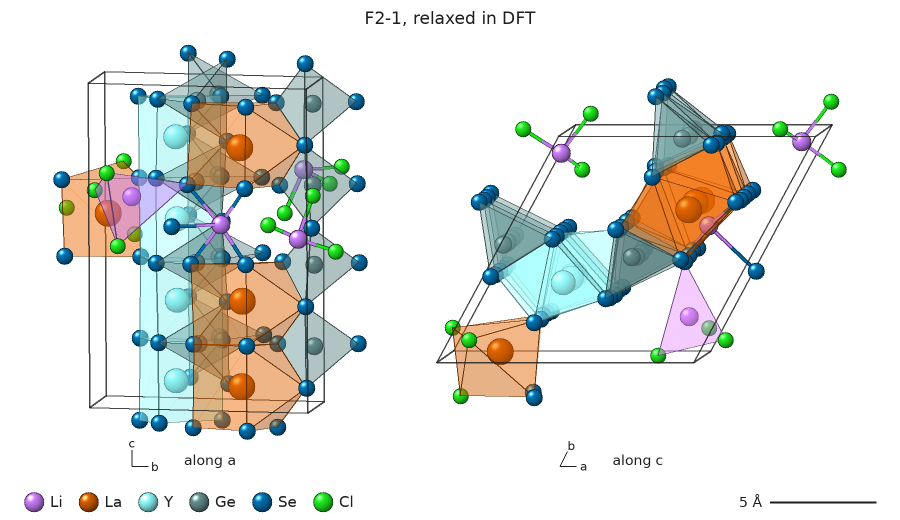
F2-1, relaxed in DFT, seen along a (left) and along c (right), with its conventional cell outlined. Polyhedra are drawn round Li, La, Y and Ge where four to nine neighbours enclose it.

Volume 31.17 Å³/atom. Energy +0.9 meV/atom above DFT's lowest, where the learned potential had +0.5 above its own lowest of these.
On the final k-mesh, 2×2×2, the largest force is 0.040 eV/Å.
The gap is 0.68 eV, and the smallest direct one 0.70 eV.
The valence top lies at k = (0.500, 0.000, 0.000) in the calculated cell's axes, and is 92% Se p and 3% La f. Its inverse masses along x, y and z are 0.06, 0.16 and 2.81 per electron mass.
The conduction bottom lies at k = (0.000, 0.000, 0.000) in the calculated cell's axes, and is 38% Se p, 31% Ge s, 12% Se s, 10% Ge p and 4% Se d. Its inverse masses along x, y and z are 1.68, 3.14 and 7.54 per electron mass.
The relaxation and the bands in r²SCAN+rVV10 took 6286 s on 60 CPU cores (AMD EPYC).
In our DFT code, on that code's own k-mesh, r²SCAN without rVV10 gives a gap of 0.72 eV and the hybrid with 17.7% exact exchange 1.66 eV. That share is 1/ε∞, with ε∞ = 5.64 from r²SCAN's linear response for F1-1, since this one's own ε∞ wasn't calculated. Adding the shift gives 1.63 eV.
The density of states per eV and atom, smeared by 0.1 eV, against the energy in eV from the valence top. An orbital's share counts only what lies in the atoms' spheres. Energies with no states are left out. Columns: total, Cl p, Ge s, Ge p, Se s, Se p, Y d, La d, La f.
-8.0: 0.13 0.00 0.05 0.00 0.02 0.02 0.00 0.00 0.00
-7.8: 0.22 0.00 0.08 0.00 0.04 0.03 0.00 0.00 0.00
-7.6: 0.32 0.00 0.11 0.00 0.06 0.04 0.00 0.00 0.00
-7.4: 0.27 0.00 0.09 0.00 0.05 0.04 0.00 0.00 0.00
-7.2: 0.28 0.00 0.09 0.00 0.06 0.04 0.00 0.00 0.00
-7.0: 0.10 0.00 0.03 0.00 0.02 0.01 0.00 0.00 0.00
-6.8: 0.01 0.00 0.00 0.00 0.00 0.00 0.00 0.00 0.00
-5.0: 0.03 0.00 0.00 0.00 0.00 0.01 0.00 0.00 0.00
-4.8: 0.20 0.00 0.00 0.03 0.00 0.06 0.00 0.00 0.00
-4.6: 0.53 0.00 0.00 0.07 0.01 0.16 0.00 0.00 0.00
-4.4: 0.60 0.01 0.01 0.08 0.01 0.18 0.01 0.00 0.00
-4.2: 0.56 0.03 0.00 0.06 0.01 0.16 0.00 0.00 0.00
-4.0: 0.60 0.02 0.00 0.06 0.01 0.18 0.00 0.00 0.00
-3.8: 0.74 0.05 0.00 0.07 0.01 0.21 0.00 0.00 0.00
-3.6: 0.91 0.10 0.00 0.07 0.01 0.21 0.00 0.01 0.00
-3.4: 0.77 0.07 0.00 0.07 0.01 0.21 0.00 0.00 0.00
-3.2: 0.69 0.04 0.00 0.07 0.01 0.22 0.00 0.00 0.00
-3.0: 0.81 0.05 0.00 0.08 0.01 0.26 0.00 0.00 0.00
-2.8: 0.82 0.10 0.00 0.06 0.01 0.22 0.00 0.00 0.00
-2.6: 0.60 0.07 0.00 0.03 0.01 0.17 0.00 0.00 0.00
-2.4: 0.59 0.06 0.00 0.01 0.01 0.18 0.01 0.00 0.00
-2.2: 0.70 0.03 0.00 0.01 0.01 0.27 0.01 0.01 0.00
-2.0: 0.80 0.02 0.00 0.01 0.01 0.32 0.02 0.01 0.00
-1.8: 0.86 0.01 0.00 0.01 0.01 0.36 0.02 0.01 0.00
-1.6: 0.92 0.01 0.00 0.02 0.01 0.41 0.02 0.01 0.00
-1.4: 0.92 0.01 0.00 0.02 0.01 0.42 0.03 0.01 0.00
-1.2: 1.03 0.01 0.00 0.01 0.01 0.49 0.03 0.01 0.00
-1.0: 1.06 0.00 0.00 0.01 0.01 0.52 0.03 0.01 0.00
-0.8: 0.89 0.00 0.00 0.01 0.00 0.45 0.02 0.01 0.00
-0.6: 0.53 0.00 0.00 0.01 0.00 0.27 0.01 0.00 0.00
-0.4: 0.37 0.00 0.00 0.00 0.00 0.20 0.00 0.00 0.00
-0.2: 0.25 0.00 0.00 0.00 0.00 0.13 0.00 0.00 0.00
0.0: 0.09 0.00 0.00 0.00 0.00 0.05 0.00 0.00 0.00
0.2: 0.01 0.00 0.00 0.00 0.00 0.00 0.00 0.00 0.00
0.6: 0.01 0.00 0.00 0.00 0.00 0.00 0.00 0.00 0.00
0.8: 0.02 0.00 0.00 0.00 0.00 0.00 0.00 0.00 0.00
1.0: 0.04 0.00 0.01 0.00 0.00 0.01 0.00 0.00 0.00
1.2: 0.08 0.00 0.01 0.01 0.00 0.02 0.00 0.00 0.00
1.4: 0.11 0.00 0.02 0.01 0.00 0.03 0.00 0.00 0.00
1.6: 0.20 0.00 0.03 0.01 0.01 0.05 0.01 0.00 0.00
1.8: 0.31 0.00 0.06 0.01 0.01 0.09 0.01 0.01 0.01
2.0: 0.28 0.00 0.05 0.01 0.01 0.08 0.01 0.01 0.01
2.2: 0.32 0.00 0.05 0.01 0.01 0.09 0.02 0.01 0.02
2.4: 0.29 0.00 0.03 0.01 0.00 0.06 0.03 0.01 0.04
2.6: 0.71 0.00 0.03 0.01 0.01 0.07 0.04 0.02 0.35
2.8: 0.94 0.00 0.02 0.02 0.01 0.06 0.04 0.03 0.57
3.0: 0.66 0.00 0.01 0.02 0.01 0.04 0.04 0.03 0.34
3.2: 1.62 0.00 0.01 0.03 0.01 0.05 0.06 0.04 1.13
3.4: 1.58 0.00 0.01 0.03 0.01 0.07 0.08 0.04 1.05
3.6: 0.78 0.00 0.01 0.04 0.01 0.06 0.08 0.05 0.27
3.8: 0.75 0.00 0.01 0.06 0.01 0.06 0.11 0.07 0.08
4.0: 0.78 0.00 0.01 0.08 0.01 0.07 0.13 0.07 0.05
4.2: 0.65 0.00 0.00 0.06 0.01 0.07 0.11 0.06 0.03

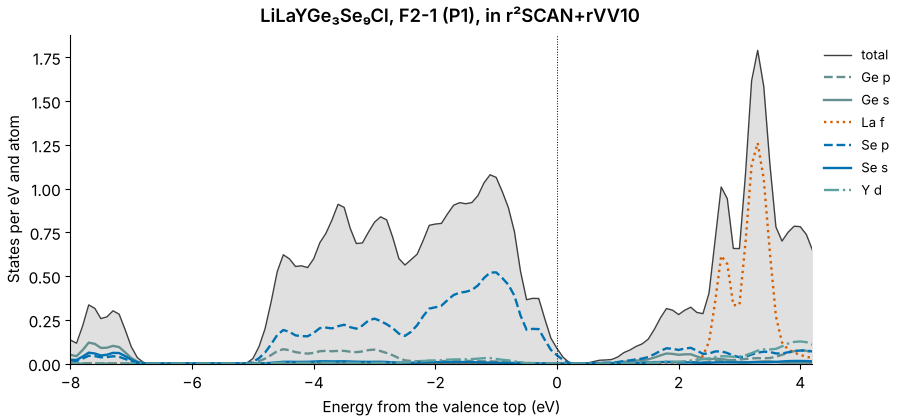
Density of states of F2-1, smeared by 0.1 eV. The gap on the k-mesh is 0.68 eV. The valence top has most weight on Se p, and the conduction bottom on Se p. No bands along a path were calculated for this cell of 64 atoms.

F2-15, an ordering of polymorph F2, has 64 atoms in the cell that was calculated.
Relaxed:
P1; a 12.118, b 12.123, c 15.402, α 89.6, β 89.8, γ 61.5
Li 0.102 0.963 0.294
Li 0.813 0.123 0.346
Li 0.370 0.299 0.435
Li 0.030 0.075 0.469
La 0.662 0.672 0.935
La 0.980 0.791 0.432
La 0.337 0.344 0.196
La 0.332 0.344 0.933
Y 0.322 0.357 0.675
Y 0.649 0.684 0.683
Y 0.645 0.679 0.435
Y 0.656 0.684 0.186
Ge 0.011 0.523 0.809
Ge 0.009 0.517 0.560
Ge 0.479 0.995 0.308
Ge 0.481 0.992 0.060
Ge 0.538 0.465 0.806
Ge 0.537 0.466 0.560
Ge 0.014 0.504 0.315
Ge 0.013 0.522 0.064
Ge 0.481 0.995 0.807
Ge 0.481 0.998 0.561
Ge 0.546 0.462 0.313
Ge 0.541 0.461 0.063
Se 0.617 0.969 0.184
Se 0.042 0.383 0.685
Se 0.421 0.583 0.935
Se 0.412 0.593 0.684
Se 0.009 0.387 0.442
Se 0.619 0.959 0.432
Se 0.820 0.711 0.557
Se 0.826 0.712 0.800
Se 0.167 0.574 0.559
Se 0.187 0.553 0.804
Se 0.565 0.263 0.317
Se 0.530 0.281 0.559
Se 0.726 0.475 0.562
Se 0.729 0.466 0.802
Se 0.453 0.816 0.306
Se 0.451 0.822 0.560
Se 0.291 0.176 0.064
Se 0.294 0.176 0.320
Se 0.622 0.963 0.684
Se 0.041 0.379 0.187
Se 0.432 0.596 0.434
Se 0.411 0.575 0.188
Se 0.027 0.394 0.936
Se 0.613 0.973 0.935
Se 0.828 0.713 0.067
Se 0.827 0.700 0.314
Se 0.186 0.553 0.063
Se 0.178 0.552 0.325
Se 0.536 0.276 0.798
Se 0.551 0.267 0.061
Se 0.729 0.467 0.070
Se 0.728 0.480 0.308
Se 0.450 0.820 0.807
Se 0.453 0.815 0.064
Se 0.295 0.184 0.556
Se 0.293 0.182 0.800
Cl 0.982 0.167 0.334
Cl 0.166 0.865 0.432
Cl 0.860 0.036 0.497
Cl 0.931 0.922 0.274
Li has 3 or 4 Se/Cl at 2.28–2.84 Å; La has 7 or 8 Se/Cl at 2.80–3.56 Å; Y has 7 or 8 Se at 2.86–3.27 Å; Ge has 4 Se at 2.28–2.49 Å.
By those neighbours, the Li polyhedra share corners and edges with one another and form isolated groups; the La polyhedra share corners and faces with one another and form isolated groups; the Y polyhedra share faces with one another and form isolated groups; the Ge polyhedra share corners with one another and form chains. All the bonds between cations and anions together form a three-dimensional network.
Volume 31.06 Å³/atom. Energy +4.2 meV/atom above DFT's lowest, where the learned potential had +4.0 above its own lowest of these.
On the final k-mesh, 2×2×2, the largest force is 0.057 eV/Å.
The gap is 0.68 eV, and the smallest direct one 0.69 eV.
The valence top lies at k = (0.000, 0.500, 0.000) in the calculated cell's axes, and is 91% Se p. Its inverse masses along x, y and z are 0.21, 0.09 and 2.74 per electron mass.
The conduction bottom lies at k = (0.000, 0.000, 0.000) in the calculated cell's axes, and is 39% Se p, 30% Ge s, 12% Se s, 10% Ge p and 4% Se d. Its inverse masses along x, y and z are 2.05, 3.04 and 7.53 per electron mass.
The relaxation and the bands in r²SCAN+rVV10 took 8930 s on 60 CPU cores (AMD EPYC).
In our DFT code, on that code's own k-mesh, r²SCAN without rVV10 gives a gap of 0.71 eV and the hybrid with 17.7% exact exchange 1.65 eV. That share is 1/ε∞, with ε∞ = 5.64 from r²SCAN's linear response for F1-1, since this one's own ε∞ wasn't calculated. Adding the shift gives 1.62 eV.

F2-39, an ordering of polymorph F2, has 64 atoms in the cell that was calculated.
Relaxed:
P1; a 12.113, b 12.126, c 15.418, α 89.8, β 89.6, γ 61.3
Li 0.033 0.902 0.711
Li 0.877 0.192 0.659
Li 0.688 0.640 0.567
Li 0.921 0.976 0.535
La 0.328 0.337 0.063
La 0.326 0.347 0.316
La 0.212 0.014 0.572
La 0.656 0.667 0.065
Y 0.648 0.679 0.325
Y 0.652 0.662 0.805
Y 0.321 0.355 0.567
Y 0.313 0.344 0.814
Ge 0.475 0.987 0.190
Ge 0.483 0.989 0.441
Ge 0.003 0.519 0.693
Ge 0.007 0.517 0.938
Ge 0.538 0.459 0.192
Ge 0.537 0.461 0.441
Ge 0.501 0.985 0.685
Ge 0.481 0.987 0.935
Ge 0.005 0.520 0.192
Ge 0.002 0.521 0.440
Ge 0.535 0.458 0.688
Ge 0.536 0.461 0.935
Se 0.036 0.377 0.816
Se 0.613 0.963 0.314
Se 0.419 0.580 0.064
Se 0.406 0.578 0.315
Se 0.615 0.990 0.557
Se 0.040 0.381 0.568
Se 0.287 0.176 0.447
Se 0.284 0.170 0.193
Se 0.430 0.829 0.443
Se 0.449 0.810 0.197
Se 0.731 0.445 0.686
Se 0.719 0.474 0.443
Se 0.539 0.268 0.447
Se 0.547 0.264 0.188
Se 0.180 0.548 0.694
Se 0.176 0.553 0.444
Se 0.820 0.704 0.928
Se 0.816 0.701 0.686
Se 0.034 0.382 0.315
Se 0.625 0.959 0.813
Se 0.403 0.569 0.566
Se 0.423 0.595 0.811
Se 0.608 0.968 0.063
Se 0.025 0.387 0.065
Se 0.288 0.170 0.932
Se 0.302 0.170 0.686
Se 0.453 0.811 0.931
Se 0.458 0.817 0.678
Se 0.726 0.464 0.202
Se 0.730 0.455 0.933
Se 0.532 0.272 0.927
Se 0.518 0.275 0.693
Se 0.178 0.555 0.187
Se 0.182 0.548 0.935
Se 0.817 0.707 0.445
Se 0.818 0.708 0.198
Cl 0.830 0.025 0.670
Cl 0.131 0.834 0.573
Cl 0.967 0.141 0.507
Cl 0.080 0.068 0.730
Li has 3 to 5 Se/Cl at 2.28–3.08 Å; La has 7 or 8 Se/Cl at 2.79–3.60 Å; Y has 7 or 8 Se at 2.85–3.46 Å; Ge has 4 Se at 2.29–2.50 Å.
By those neighbours, the Li polyhedra share corners and edges with one another and form isolated groups; the La polyhedra share corners and faces with one another and form isolated groups; the Y polyhedra share faces with one another and form isolated groups; the Ge polyhedra share corners with one another and form chains. All the bonds between cations and anions together form a three-dimensional network.
Volume 31.03 Å³/atom. Energy +6.9 meV/atom above DFT's lowest, where the learned potential had +6.8 above its own lowest of these.
On the final k-mesh, 2×2×2, the largest force is 0.040 eV/Å.
The gap is 0.68 eV, and the smallest direct one 0.71 eV.
The valence top lies at k = (0.500, 0.000, 0.000) in the calculated cell's axes, and is 92% Se p. Its inverse masses along x, y and z are 0.22, 0.39 and 2.34 per electron mass.
The conduction bottom lies at k = (0.000, 0.000, 0.000) in the calculated cell's axes, and is 39% Se p, 30% Ge s, 12% Se s, 10% Ge p and 4% Se d. Its inverse masses along x, y and z are 2.15, 3.01 and 7.63 per electron mass.
The relaxation and the bands in r²SCAN+rVV10 took 12267 s on 60 CPU cores (AMD EPYC).
In our DFT code, on that code's own k-mesh, r²SCAN without rVV10 gives a gap of 0.71 eV and the hybrid with 17.7% exact exchange 1.66 eV. That share is 1/ε∞, with ε∞ = 5.64 from r²SCAN's linear response for F1-1, since this one's own ε∞ wasn't calculated. Adding the shift gives 1.63 eV.

F2-4, an ordering of polymorph F2, has 64 atoms in the cell that was calculated.
Its relaxation, from the learned potential's structure, with the volume in Å³/atom, the pressure in GPa, the largest force in eV/Å and the energy in meV/atom above the last step's:
30.518 +0.98 0.156 +2.25
31.132 +0.54 0.191 +1.50
31.183 +0.10 0.166 +0.23
31.163 -0.01 0.064 +0.08
31.237 -0.01 0.022 0.00
Relaxed:
P1; a 12.154, b 12.176, c 15.357, α 89.6, β 89.9, γ 61.6
Li 0.090 0.967 0.287
Li 0.814 0.130 0.351
Li 0.422 0.243 0.435
Li 0.044 0.065 0.467
La 0.325 0.359 0.674
La 0.655 0.675 0.935
La 0.974 0.796 0.428
La 0.332 0.350 0.196
Y 0.651 0.684 0.683
Y 0.321 0.346 0.935
Y 0.648 0.673 0.435
Y 0.654 0.684 0.186
Ge 0.010 0.523 0.811
Ge 0.007 0.522 0.560
Ge 0.482 0.993 0.308
Ge 0.481 0.994 0.060
Ge 0.534 0.468 0.810
Ge 0.543 0.461 0.560
Ge 0.012 0.508 0.315
Ge 0.012 0.519 0.063
Ge 0.480 0.996 0.809
Ge 0.480 0.993 0.561
Ge 0.546 0.462 0.312
Ge 0.534 0.467 0.061
Se 0.619 0.968 0.183
Se 0.039 0.387 0.685
Se 0.421 0.598 0.936
Se 0.410 0.585 0.683
Se 0.009 0.391 0.442
Se 0.617 0.969 0.433
Se 0.817 0.714 0.556
Se 0.826 0.711 0.802
Se 0.158 0.588 0.558
Se 0.185 0.552 0.816
Se 0.570 0.262 0.310
Se 0.555 0.269 0.562
Se 0.728 0.475 0.563
Se 0.724 0.469 0.802
Se 0.456 0.815 0.308
Se 0.454 0.816 0.559
Se 0.294 0.180 0.061
Se 0.298 0.174 0.318
Se 0.618 0.967 0.685
Se 0.040 0.379 0.187
Se 0.434 0.591 0.435
Se 0.408 0.578 0.189
Se 0.030 0.389 0.936
Se 0.616 0.967 0.935
Se 0.828 0.709 0.067
Se 0.823 0.701 0.314
Se 0.187 0.548 0.058
Se 0.169 0.564 0.319
Se 0.528 0.281 0.815
Se 0.532 0.278 0.055
Se 0.724 0.469 0.070
Se 0.728 0.478 0.307
Se 0.448 0.822 0.804
Se 0.449 0.821 0.066
Se 0.296 0.175 0.553
Se 0.293 0.182 0.810
Cl 0.985 0.167 0.335
Cl 0.168 0.858 0.420
Cl 0.870 0.034 0.500
Cl 0.915 0.934 0.273
Li has 3 to 5 Se/Cl at 2.28–3.04 Å; La has 7 or 8 Se/Cl at 2.79–3.39 Å; Y has 7 or 8 Se at 2.88–3.44 Å; Ge has 4 Se at 2.28–2.50 Å.
By those neighbours, the Li polyhedra share corners and edges with one another and form isolated groups; the La polyhedra share corners with one another and form isolated groups; the Y polyhedra share faces with one another and form isolated groups; the Ge polyhedra share corners with one another and form chains. All the bonds between cations and anions together form a three-dimensional network.

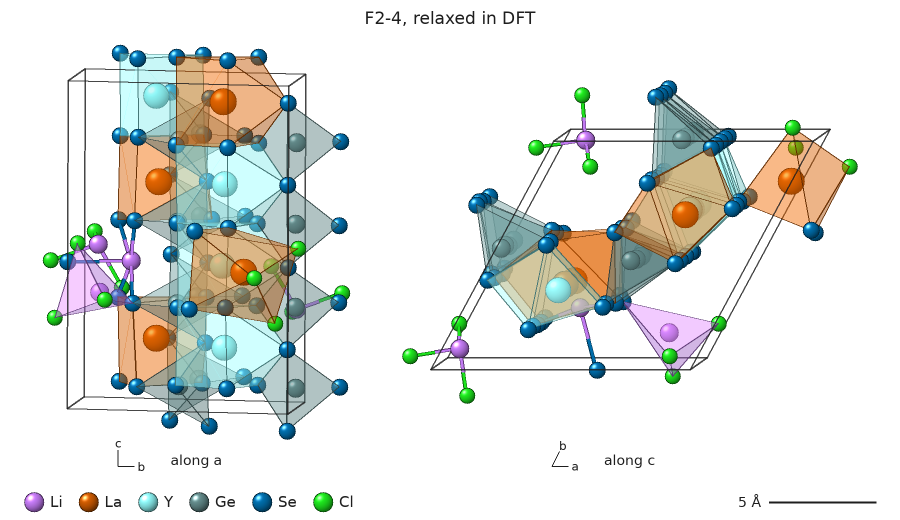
F2-4, relaxed in DFT, seen along a (left) and along c (right), with its conventional cell outlined. Polyhedra are drawn round Li, La, Y and Ge where four to nine neighbours enclose it.

Volume 31.24 Å³/atom. Energy +1.2 meV/atom above DFT's lowest, where the learned potential had +0.8 above its own lowest of these.
On the final k-mesh, 2×2×2, the largest force is 0.054 eV/Å.
The gap is 0.74 eV, and the smallest direct one 0.75 eV.
The valence top lies at k = (0.000, 0.500, 0.000) in the calculated cell's axes, and is 91% Se p. Its inverse masses along x, y and z are 0.22, 0.09 and 2.81 per electron mass.
The conduction bottom lies at k = (0.000, 0.000, 0.000) in the calculated cell's axes, and is 39% Se p, 30% Ge s, 12% Se s, 10% Ge p and 4% Se d. Its inverse masses along x, y and z are 1.83, 2.93 and 7.45 per electron mass.
The relaxation and the bands in r²SCAN+rVV10 took 11627 s on 60 CPU cores (AMD EPYC).
In our DFT code, on that code's own k-mesh, r²SCAN without rVV10 gives a gap of 0.77 eV and the hybrid with 17.7% exact exchange 1.72 eV. That share is 1/ε∞, with ε∞ = 5.64 from r²SCAN's linear response for F1-1, since this one's own ε∞ wasn't calculated. Adding the shift gives 1.69 eV.
The density of states per eV and atom, smeared by 0.1 eV, against the energy in eV from the valence top. An orbital's share counts only what lies in the atoms' spheres. Energies with no states are left out. Columns: total, Cl p, Ge s, Ge p, Se s, Se p, Y d, La d, La f.
-8.0: 0.16 0.00 0.06 0.00 0.03 0.02 0.00 0.00 0.00
-7.8: 0.16 0.00 0.06 0.00 0.03 0.02 0.00 0.00 0.00
-7.6: 0.33 0.00 0.12 0.00 0.06 0.04 0.00 0.00 0.00
-7.4: 0.26 0.00 0.09 0.00 0.05 0.04 0.00 0.00 0.00
-7.2: 0.31 0.00 0.10 0.00 0.06 0.04 0.00 0.00 0.00
-7.0: 0.14 0.00 0.05 0.00 0.03 0.02 0.00 0.00 0.00
-6.8: 0.02 0.00 0.01 0.00 0.00 0.00 0.00 0.00 0.00
-5.0: 0.01 0.00 0.00 0.00 0.00 0.00 0.00 0.00 0.00
-4.8: 0.14 0.00 0.00 0.02 0.00 0.04 0.00 0.00 0.00
-4.6: 0.44 0.00 0.00 0.06 0.01 0.14 0.00 0.00 0.00
-4.4: 0.63 0.01 0.01 0.08 0.01 0.19 0.01 0.00 0.00
-4.2: 0.54 0.02 0.00 0.06 0.01 0.15 0.00 0.00 0.00
-4.0: 0.58 0.02 0.00 0.06 0.01 0.17 0.00 0.00 0.00
-3.8: 0.71 0.04 0.00 0.07 0.01 0.20 0.00 0.00 0.00
-3.6: 0.88 0.10 0.00 0.07 0.01 0.21 0.00 0.01 0.00
-3.4: 0.83 0.08 0.00 0.07 0.01 0.22 0.00 0.00 0.00
-3.2: 0.71 0.05 0.00 0.07 0.01 0.22 0.00 0.00 0.00
-3.0: 0.75 0.04 0.00 0.08 0.01 0.24 0.00 0.00 0.00
-2.8: 0.84 0.09 0.00 0.07 0.01 0.23 0.01 0.00 0.00
-2.6: 0.64 0.07 0.00 0.04 0.01 0.18 0.00 0.00 0.00
-2.4: 0.57 0.07 0.00 0.02 0.00 0.16 0.01 0.00 0.00
-2.2: 0.64 0.03 0.00 0.01 0.01 0.24 0.01 0.01 0.00
-2.0: 0.82 0.02 0.00 0.02 0.01 0.33 0.02 0.01 0.00
-1.8: 0.89 0.02 0.00 0.01 0.01 0.37 0.02 0.01 0.00
-1.6: 0.93 0.01 0.00 0.02 0.01 0.41 0.03 0.01 0.00
-1.4: 0.90 0.01 0.00 0.02 0.01 0.41 0.03 0.01 0.00
-1.2: 0.95 0.01 0.00 0.01 0.01 0.44 0.03 0.01 0.00
-1.0: 1.02 0.00 0.00 0.01 0.01 0.50 0.03 0.01 0.00
-0.8: 0.95 0.00 0.00 0.01 0.00 0.47 0.02 0.01 0.00
-0.6: 0.66 0.00 0.00 0.01 0.00 0.34 0.01 0.00 0.00
-0.4: 0.45 0.00 0.00 0.00 0.00 0.24 0.00 0.00 0.00
-0.2: 0.28 0.00 0.00 0.00 0.00 0.15 0.00 0.00 0.00
0.0: 0.10 0.00 0.00 0.00 0.00 0.05 0.00 0.00 0.00
0.2: 0.01 0.00 0.00 0.00 0.00 0.00 0.00 0.00 0.00
0.6: 0.01 0.00 0.00 0.00 0.00 0.00 0.00 0.00 0.00
0.8: 0.02 0.00 0.00 0.00 0.00 0.00 0.00 0.00 0.00
1.0: 0.03 0.00 0.00 0.00 0.00 0.01 0.00 0.00 0.00
1.2: 0.08 0.00 0.01 0.01 0.00 0.02 0.00 0.00 0.00
1.4: 0.10 0.00 0.02 0.01 0.00 0.03 0.00 0.00 0.00
1.6: 0.18 0.00 0.03 0.01 0.01 0.05 0.00 0.00 0.00
1.8: 0.29 0.00 0.05 0.01 0.01 0.08 0.01 0.01 0.01
2.0: 0.29 0.00 0.05 0.01 0.01 0.08 0.01 0.01 0.01
2.2: 0.31 0.00 0.05 0.01 0.01 0.09 0.01 0.01 0.01
2.4: 0.28 0.00 0.03 0.01 0.00 0.06 0.02 0.01 0.03
2.6: 0.54 0.00 0.03 0.01 0.01 0.06 0.04 0.02 0.22
2.8: 1.04 0.00 0.02 0.02 0.01 0.07 0.05 0.02 0.65
3.0: 0.55 0.00 0.01 0.02 0.01 0.04 0.05 0.02 0.24
3.2: 1.28 0.00 0.01 0.03 0.01 0.04 0.05 0.03 0.86
3.4: 2.00 0.00 0.01 0.03 0.01 0.07 0.06 0.04 1.47
3.6: 0.78 0.00 0.01 0.03 0.01 0.06 0.08 0.05 0.29
3.8: 0.73 0.00 0.01 0.06 0.01 0.06 0.10 0.07 0.09
4.0: 0.80 0.00 0.01 0.08 0.02 0.07 0.12 0.08 0.05
4.2: 0.69 0.00 0.00 0.07 0.01 0.07 0.11 0.07 0.03

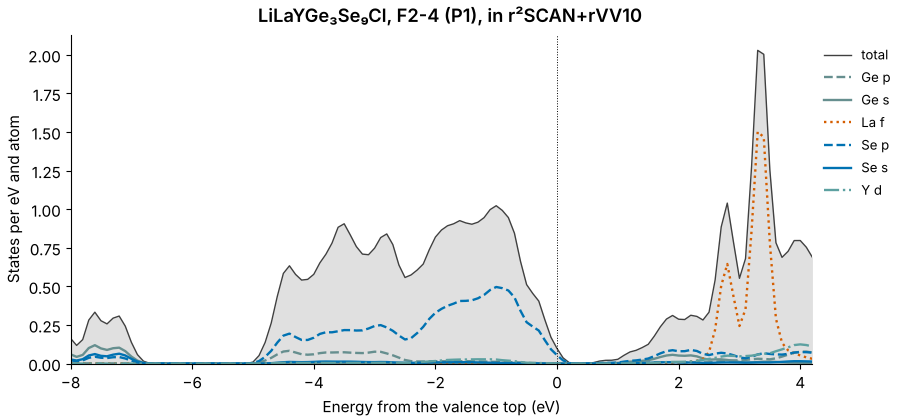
Density of states of F2-4, smeared by 0.1 eV. The gap on the k-mesh is 0.74 eV. The valence top has most weight on Se p, and the conduction bottom on Se p. No bands along a path were calculated for this cell of 64 atoms.
